# Powder patterns and thermal motion: YScAl16Hg2O28, polymorph F2

DFT here is VASP in r²SCAN+rVV10.

The nominal charges in YScAl16Hg2O28 are Y +3, Sc +3, Al +3, Hg +1 and O -2.

The phonons here are calculated in the learned interatomic potential that was used for the structure search.

A powder pattern is how a laboratory would recognise the phase. The lines' places follow from the cell by Bragg's law, λ = 2d sin θ, and their strengths from the structure factor F = Σ f·exp(−2π² g·U·g)·exp(2πi g·r), summed over the atoms. Here g is the reciprocal vector of length 1/d, r an atom's place, U its tensor of mean square displacements, and f its scattering strength. For X-rays f starts at the atomic number and falls with sin θ/λ, and for neutrons it's a fixed length, which doesn't grow with the atomic number. Both come from standard tables for neutral, natural atoms. The wavelength is set to λ = 1.5406 Å (copper Kα₁) throughout.

Polymorph F2's values are those of ordering F2-1 (P1, 48 atoms) alone. It stands for 99% of the weight at 300 K, which is its own and that of any other orderings that weren't calculated and are assigned to it. It is periodic, so disorder among the sites isn't included.

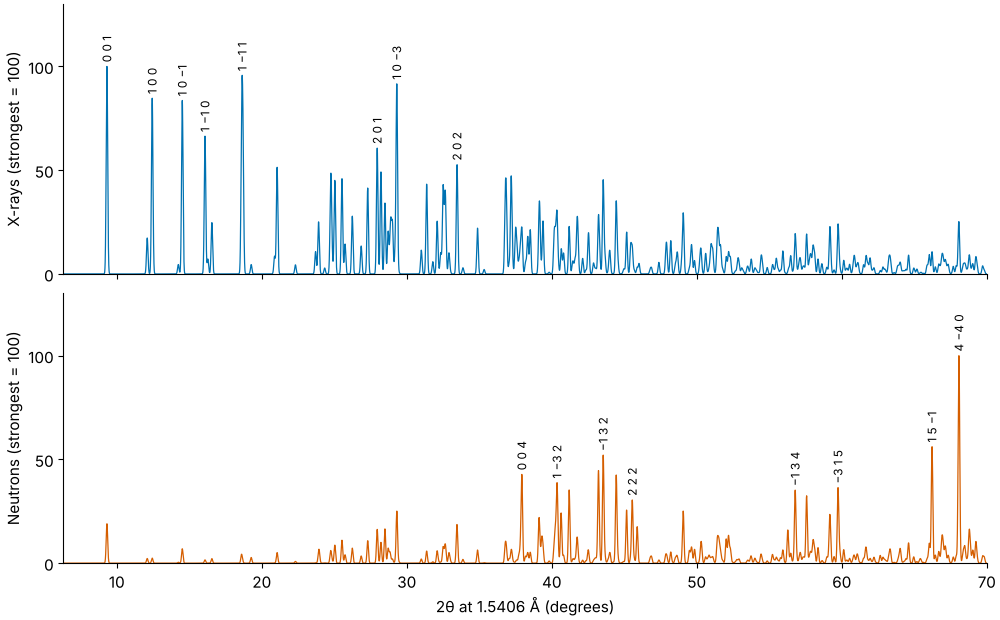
The calculated powder pattern of F2, for X-rays (top) and neutrons (bottom). Lines are given a full width of 0.12°, and some strong peaks are labelled, in the conventional cell of F2, by the reflection that adds the most at their top.

## Polymorph F2

DFT's static cell, in P1, has a = 7.205, b = 7.412 and c = 9.606 Å, with α = 96.9°, β = 96.7° and γ = 97.3°. The thermal strain comes from the learned potential's phonons in twelve strained cells. To first order it is the elastic compliance times Σ E·γ/V, where E is a mode's energy with its zero-point part, γ its Grüneisen tensor and V the volume. At 300 K that gives 0.38%, 0.34% and 0.32% along a, b and c. The cell then has a = 7.232, b = 7.438 and c = 9.637 Å, with α = 96.9°, β = 96.8° and γ = 97.3°, which is 1.0% larger in volume. The fractional coordinates are left as DFT's.

### Thermal motion

An atom of mass m has U = Σ E·e·e*/(m·ω²), averaged over the mesh's wave vectors and summed over the branches, where E is a mode's energy with its zero-point part and e the atom's part of its eigenvector. These come from the learned potential's harmonic phonons, on a mesh of 8×8×6. A finite mesh misses a little of the longest waves' motion. At 300 K the distinct sites have the following, in Å², with B = 8π²U for the mean.

| Element and Wyckoff letter | x | y | z | Least U | Middle | Greatest | Mean U | B |
| --- | --- | --- | --- | --- | --- | --- | --- | --- |
| O a | 0.4711 | 0.3081 | 0.8787 | 0.0037 | 0.0038 | 0.0047 | 0.0041 | 0.32 |
| O a | 0.1262 | 0.9217 | 0.5887 | 0.0037 | 0.0057 | 0.0123 | 0.0072 | 0.57 |
| O a | 0.2534 | 0.8014 | 0.0990 | 0.0032 | 0.0033 | 0.0044 | 0.0036 | 0.29 |
| O a | 0.0568 | 0.8695 | 0.2970 | 0.0034 | 0.0038 | 0.0059 | 0.0044 | 0.35 |
| O a | 0.3550 | 0.9384 | 0.8669 | 0.0037 | 0.0041 | 0.0066 | 0.0048 | 0.38 |
| O a | 0.9411 | 0.5116 | 0.2903 | 0.0032 | 0.0037 | 0.0044 | 0.0038 | 0.30 |
| O a | 0.8510 | 0.6752 | 0.0684 | 0.0031 | 0.0047 | 0.0072 | 0.0050 | 0.40 |
| O a | 0.7158 | 0.0498 | 0.8653 | 0.0033 | 0.0038 | 0.0065 | 0.0046 | 0.36 |
| O a | 0.5984 | 0.6787 | 0.8723 | 0.0035 | 0.0039 | 0.0044 | 0.0039 | 0.31 |
| O a | 0.4834 | 0.5573 | 0.1109 | 0.0041 | 0.0043 | 0.0056 | 0.0046 | 0.37 |
| O a | 0.4135 | 0.2439 | 0.5473 | 0.0057 | 0.0064 | 0.0080 | 0.0067 | 0.53 |
| O a | 0.6037 | 0.9200 | 0.0854 | 0.0037 | 0.0042 | 0.0054 | 0.0044 | 0.35 |
| O a | 0.2931 | 0.6256 | 0.3124 | 0.0036 | 0.0039 | 0.0053 | 0.0043 | 0.34 |
| O a | 0.1143 | 0.4154 | 0.0859 | 0.0032 | 0.0037 | 0.0045 | 0.0038 | 0.30 |
| O a | 0.9648 | 0.7997 | 0.8165 | 0.0038 | 0.0039 | 0.0076 | 0.0051 | 0.40 |
| O a | 0.0490 | 0.5014 | 0.5890 | 0.0040 | 0.0059 | 0.0099 | 0.0066 | 0.52 |
| O a | 0.7252 | 0.3232 | 0.0847 | 0.0031 | 0.0037 | 0.0048 | 0.0039 | 0.31 |
| O a | 0.5605 | 0.3873 | 0.3330 | 0.0035 | 0.0040 | 0.0062 | 0.0046 | 0.36 |
| O a | 0.8268 | 0.4283 | 0.8165 | 0.0035 | 0.0039 | 0.0084 | 0.0053 | 0.42 |
| O a | 0.1684 | 0.2443 | 0.2974 | 0.0033 | 0.0036 | 0.0041 | 0.0036 | 0.29 |
| O a | 0.3400 | 0.1880 | 0.0855 | 0.0032 | 0.0036 | 0.0055 | 0.0041 | 0.32 |
| O a | 0.2264 | 0.5553 | 0.8657 | 0.0036 | 0.0039 | 0.0067 | 0.0047 | 0.37 |
| O a | 0.7612 | 0.1382 | 0.5798 | 0.0039 | 0.0074 | 0.0077 | 0.0063 | 0.50 |
| O a | 0.9616 | 0.0331 | 0.0928 | 0.0034 | 0.0037 | 0.0043 | 0.0038 | 0.30 |
| O a | 0.8180 | 0.1471 | 0.3233 | 0.0037 | 0.0041 | 0.0052 | 0.0043 | 0.34 |
| O a | 0.0791 | 0.1855 | 0.8013 | 0.0036 | 0.0038 | 0.0075 | 0.0050 | 0.39 |
| O a | 0.6927 | 0.7592 | 0.3151 | 0.0034 | 0.0037 | 0.0048 | 0.0040 | 0.31 |
| O a | 0.4302 | 0.0047 | 0.3217 | 0.0032 | 0.0041 | 0.0069 | 0.0047 | 0.37 |
| Al a | 0.1442 | 0.9617 | 0.7721 | 0.0033 | 0.0037 | 0.0044 | 0.0038 | 0.30 |
| Al a | 0.5351 | 0.1232 | 0.9815 | 0.0029 | 0.0033 | 0.0043 | 0.0035 | 0.28 |
| Al a | 0.0750 | 0.6453 | 0.1654 | 0.0028 | 0.0030 | 0.0040 | 0.0033 | 0.26 |
| Al a | 0.6999 | 0.5242 | 0.2327 | 0.0027 | 0.0037 | 0.0054 | 0.0039 | 0.31 |
| Al a | 0.3997 | 0.7447 | 0.9538 | 0.0032 | 0.0036 | 0.0051 | 0.0040 | 0.31 |
| Al a | 0.8007 | 0.8596 | 0.9460 | 0.0032 | 0.0038 | 0.0043 | 0.0038 | 0.30 |
| Al a | 0.3373 | 0.3977 | 0.2243 | 0.0029 | 0.0033 | 0.0041 | 0.0034 | 0.27 |
| Al a | 0.9415 | 0.2724 | 0.1865 | 0.0026 | 0.0032 | 0.0042 | 0.0034 | 0.26 |
| Al a | 0.6704 | 0.4837 | 0.9478 | 0.0030 | 0.0039 | 0.0051 | 0.0040 | 0.32 |
| Al a | 0.0125 | 0.5727 | 0.7650 | 0.0033 | 0.0038 | 0.0041 | 0.0038 | 0.30 |
| Al a | 0.5948 | 0.1897 | 0.4229 | 0.0034 | 0.0036 | 0.0058 | 0.0043 | 0.34 |
| Al a | 0.2136 | 0.0270 | 0.1938 | 0.0026 | 0.0033 | 0.0042 | 0.0034 | 0.27 |
| Al a | 0.8266 | 0.1956 | 0.7641 | 0.0032 | 0.0039 | 0.0044 | 0.0038 | 0.30 |
| Al a | 0.2492 | 0.3426 | 0.9392 | 0.0032 | 0.0040 | 0.0044 | 0.0039 | 0.31 |
| Al a | 0.8237 | 0.9221 | 0.2257 | 0.0028 | 0.0036 | 0.0050 | 0.0038 | 0.30 |
| Al a | 0.4609 | 0.7858 | 0.2366 | 0.0028 | 0.0034 | 0.0060 | 0.0041 | 0.32 |
| Sc a | 0.1106 | 0.6904 | 0.4561 | 0.0031 | 0.0041 | 0.0066 | 0.0046 | 0.36 |
| Y a | 0.0900 | 0.1888 | 0.5060 | 0.0034 | 0.0058 | 0.0068 | 0.0053 | 0.42 |
| Hg a | 0.5660 | 0.8685 | 0.6005 | 0.0056 | 0.0115 | 0.0449 | 0.0207 | 1.63 |
| Hg a | 0.4741 | 0.5244 | 0.6112 | 0.0058 | 0.0132 | 0.0140 | 0.0110 | 0.87 |

| T (K) | Mean U of O | Mean U of Al | Mean U of Sc | Mean U of Y | Mean U of Hg |
| --- | --- | --- | --- | --- | --- |
| 0 | 0.0026 | 0.0018 | 0.0017 | 0.0014 | 0.0016 |
| 100 | 0.0029 | 0.0021 | 0.0022 | 0.0021 | 0.0054 |
| 200 | 0.0037 | 0.0028 | 0.0033 | 0.0037 | 0.0106 |
| 300 | 0.0047 | 0.0038 | 0.0046 | 0.0053 | 0.0158 |
| 400 | 0.0058 | 0.0047 | 0.0060 | 0.0070 | 0.0211 |
| 600 | 0.0083 | 0.0068 | 0.0088 | 0.0104 | 0.0316 |
| 900 | 0.0121 | 0.0100 | 0.0130 | 0.0156 | 0.0473 |

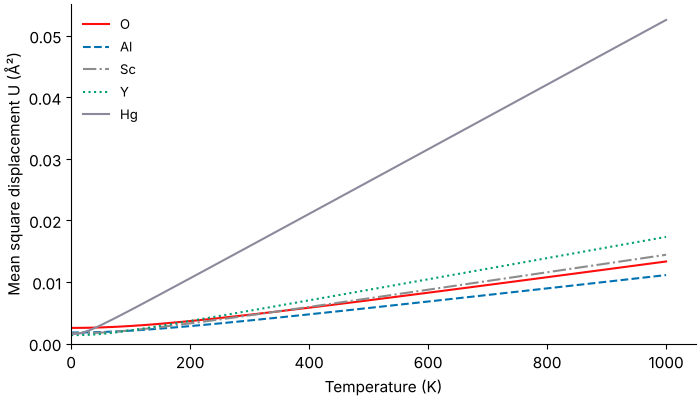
The harmonic mean square displacement along one direction in F2, averaged over directions and over each element's atoms. What remains at 0 K is zero-point motion.

### The strongest X-ray line, worked through

For 0 0 1, d = 9.4796 Å, so 2θ = 9.32° and sin θ/λ = 0.0527 per Å. Each element's sum is over its atoms in the calculated cell of 48, and holds their phases and thermal factors.

| Element | f (electrons) | Sum, real part | Imaginary part |
| --- | --- | --- | --- |
| O | 7.78 | 4.778 | 3.362 |
| Al | 12.39 | 5.946 | 2.738 |
| Sc | 20.05 | −0.962 | 0.272 |
| Y | 37.72 | −0.998 | −0.038 |
| Hg | 78.78 | −1.568 | −1.230 |

Adding f times each sum gives |F| = 77.0 electrons. The line's strength is |F|² times the number of equivalent reflections, 2, times the Lorentz and polarisation factor (1 + cos²2θ)/(sin²θ·cos θ) = 299.9. Neutrons have the same form without the factor 1 + cos²2θ.

### Lines

From 2θ = 3.1° to 70°, 369 distinct reflections reach 1% of the strongest for X-rays or for neutrons. These are the 150 strongest. Reflections that overlap are listed apart.

| h k l | d (Å) | 2θ (°) | Equivalents | X-ray F (electrons) | X-ray strength (strongest = 100) | Neutron F (fm) | Neutron strength (strongest = 100) |
| --- | --- | --- | --- | --- | --- | --- | --- |
| 0 0 1 | 9.4796 | 9.32 | 2 | 77.0 | 100.0 | 18.6 | 30.0 |
| 0 1 0 | 7.3082 | 12.10 | 2 | 41.7 | 17.3 | 8.2 | 3.5 |
| 1 0 0 | 7.1072 | 12.44 | 2 | 94.9 | 84.6 | 8.9 | 3.8 |
| 1 0 −1 | 6.0963 | 14.52 | 2 | 110.3 | 83.6 | 17.4 | 10.9 |
| 1 −1 0 | 5.5055 | 16.09 | 2 | 109.1 | 66.3 | 9.2 | 2.5 |
| 0 1 1 | 5.4396 | 16.28 | 2 | 36.3 | 7.2 | 1.5 | 0.1 |
| 1 0 1 | 5.3496 | 16.56 | 2 | 68.6 | 24.7 | 11.1 | 3.4 |
| −1 1 1 | 4.7648 | 18.61 | 2 | 94.1 | 36.6 | 14.1 | 4.4 |
| 1 1 0 | 4.7647 | 18.61 | 2 | 36.3 | 5.4 | 10.0 | 2.2 |
| 1 −1 1 | 4.7569 | 18.64 | 2 | 95.8 | 37.9 | 2.6 | 0.2 |
| 0 0 2 | 4.7398 | 18.71 | 2 | 114.5 | 53.7 | 4.6 | 0.5 |
| 0 1 −2 | 4.2507 | 20.88 | 2 | 50.9 | 8.5 | 2.7 | 0.1 |
| 1 0 −2 | 4.2155 | 21.06 | 2 | 126.6 | 51.4 | 21.5 | 8.0 |
| 0 1 2 | 3.7496 | 23.71 | 2 | 65.6 | 10.8 | 4.7 | 0.3 |
| 1 0 2 | 3.7179 | 23.92 | 2 | 98.9 | 24.0 | 19.9 | 5.4 |
| 1 1 −2 | 3.7104 | 23.96 | 2 | 26.1 | 1.7 | 21.9 | 6.5 |
| −1 1 2 | 3.5954 | 24.74 | 2 | 108.7 | 27.0 | 23.6 | 7.1 |
| 1 −1 2 | 3.5886 | 24.79 | 2 | 108.0 | 26.6 | 16.2 | 3.3 |
| 2 0 0 | 3.5536 | 25.04 | 2 | 142.1 | 45.1 | 33.2 | 13.7 |
| 2 0 −1 | 3.4862 | 25.53 | 2 | 146.3 | 45.8 | 38.1 | 17.4 |
| 1 −2 0 | 3.4579 | 25.74 | 2 | 82.7 | 14.4 | 23.2 | 6.4 |
| 2 −1 0 | 3.3932 | 26.24 | 2 | 117.4 | 27.8 | 31.7 | 11.4 |
| 1 −2 1 | 3.3170 | 26.86 | 2 | 83.6 | 13.5 | 22.4 | 5.4 |
| −2 1 1 | 3.2635 | 27.30 | 2 | 134.7 | 33.7 | 29.5 | 9.2 |
| 0 2 1 | 3.2632 | 27.31 | 2 | 64.2 | 7.7 | 27.4 | 7.9 |
| 2 0 1 | 3.1887 | 27.96 | 2 | 182.3 | 58.7 | 49.9 | 25.1 |
| 0 0 3 | 3.1599 | 28.22 | 2 | 168.4 | 49.1 | 40.0 | 15.8 |
| 2 −1 1 | 3.1300 | 28.49 | 2 | 141.8 | 34.1 | 51.8 | 26.1 |
| 0 2 −2 | 3.1065 | 28.71 | 2 | 109.7 | 20.1 | 33.8 | 11.0 |
| 1 1 2 | 3.0936 | 28.84 | 2 | 71.5 | 8.5 | 28.0 | 7.4 |
| 1 2 −1 | 3.0865 | 28.90 | 2 | 114.7 | 21.7 | 13.2 | 1.6 |
| 1 2 0 | 3.0751 | 29.01 | 2 | 119.7 | 23.4 | 18.0 | 3.0 |
| 0 1 −3 | 3.0565 | 29.19 | 2 | 75.5 | 9.2 | 9.6 | 0.9 |
| 2 0 −2 | 3.0482 | 29.28 | 2 | 76.3 | 9.3 | 6.5 | 0.4 |
| 1 0 −3 | 3.0444 | 29.31 | 2 | 223.2 | 79.6 | 63.5 | 37.1 |
| 1 −2 2 | 2.8819 | 31.01 | 2 | 74.6 | 7.9 | 14.8 | 1.8 |
| −2 1 2 | 2.8492 | 31.37 | 2 | 176.9 | 43.2 | 33.7 | 9.2 |
| 1 2 −2 | 2.8122 | 31.79 | 2 | 66.4 | 5.9 | 11.5 | 1.0 |
| 1 2 1 | 2.7866 | 32.09 | 2 | 138.3 | 25.1 | 34.5 | 9.2 |
| 0 1 3 | 2.7659 | 32.34 | 2 | 88.2 | 10.1 | 10.1 | 0.8 |
| 1 0 3 | 2.7524 | 32.50 | 2 | 173.1 | 38.3 | 39.1 | 11.6 |
| −1 1 3 | 2.7428 | 32.62 | 2 | 129.6 | 21.3 | 32.5 | 8.0 |
| 1 −1 3 | 2.7383 | 32.68 | 2 | 139.5 | 24.6 | 34.4 | 8.9 |
| 0 2 2 | 2.7198 | 32.90 | 2 | 89.2 | 9.9 | 32.0 | 7.6 |
| 2 −1 2 | 2.6769 | 33.45 | 2 | 117.8 | 16.7 | 47.5 | 16.2 |
| 2 0 2 | 2.6748 | 33.47 | 2 | 177.0 | 37.6 | 44.5 | 14.2 |
| 0 2 −3 | 2.5702 | 34.88 | 2 | 141.7 | 22.0 | 38.8 | 10.0 |
| 0 3 −1 | 2.4412 | 36.79 | 2 | 176.0 | 30.2 | 45.0 | 12.2 |
| 0 3 0 | 2.4361 | 36.87 | 2 | 176.4 | 30.2 | 40.6 | 9.9 |
| 2 2 −1 | 2.4154 | 37.19 | 2 | 200.9 | 38.5 | 32.2 | 6.1 |
| 1 −3 0 | 2.4132 | 37.23 | 2 | 96.7 | 8.9 | 26.8 | 4.3 |
| 1 2 2 | 2.3968 | 37.49 | 2 | 142.9 | 19.1 | 8.0 | 0.4 |
| 1 −3 1 | 2.3902 | 37.60 | 2 | 95.1 | 8.4 | 12.6 | 0.9 |
| 3 0 −1 | 2.3753 | 37.85 | 2 | 109.0 | 10.9 | 42.9 | 10.6 |
| 0 0 4 | 2.3699 | 37.94 | 2 | 107.6 | 10.6 | 99.2 | 56.2 |
| 3 0 0 | 2.3691 | 37.95 | 2 | 101.4 | 9.4 | 40.1 | 9.2 |
| 1 0 −4 | 2.3455 | 38.35 | 2 | 139.4 | 17.3 | 37.0 | 7.7 |
| −3 1 1 | 2.3355 | 38.52 | 2 | 155.1 | 21.2 | 38.6 | 8.3 |
| 2 2 −2 | 2.3011 | 39.12 | 2 | 140.8 | 16.9 | 73.3 | 29.1 |
| 0 3 −2 | 2.2981 | 39.17 | 2 | 165.1 | 23.2 | 40.4 | 8.8 |
| −1 3 1 | 2.2902 | 39.31 | 2 | 48.8 | 2.0 | 55.8 | 16.7 |
| 0 3 1 | 2.2853 | 39.40 | 2 | 172.5 | 25.0 | 44.4 | 10.5 |
| 3 0 −2 | 2.2441 | 40.15 | 2 | 90.7 | 6.6 | 25.9 | 3.5 |
| 0 2 3 | 2.2433 | 40.17 | 2 | 109.2 | 9.6 | 38.6 | 7.7 |
| 2 −1 3 | 2.2401 | 40.23 | 2 | 87.3 | 6.1 | 31.4 | 5.1 |
| 3 −1 1 | 2.2386 | 40.25 | 2 | 102.6 | 8.4 | 56.8 | 16.6 |
| 1 3 −1 | 2.2351 | 40.32 | 2 | 110.8 | 9.8 | 26.7 | 3.7 |
| 1 −3 2 | 2.2327 | 40.36 | 2 | 162.2 | 20.9 | 103.7 | 55.0 |
| 3 0 1 | 2.2285 | 40.44 | 2 | 71.2 | 4.0 | 35.9 | 6.6 |
| 2 2 1 | 2.2181 | 40.64 | 2 | 80.3 | 5.0 | 85.4 | 36.8 |
| 2 0 3 | 2.2170 | 40.66 | 2 | 96.6 | 7.3 | 17.4 | 1.5 |
| 1 3 0 | 2.2092 | 40.81 | 2 | 113.4 | 10.0 | 34.2 | 5.9 |
| −3 1 2 | 2.1895 | 41.20 | 2 | 164.7 | 20.6 | 104.0 | 53.3 |
| 0 1 4 | 2.1690 | 41.60 | 2 | 95.5 | 6.8 | 24.4 | 2.9 |
| 1 0 4 | 2.1621 | 41.74 | 2 | 160.5 | 19.0 | 58.9 | 16.7 |
| 2 −3 0 | 2.1590 | 41.80 | 2 | 132.0 | 12.8 | 30.6 | 4.5 |
| 1 3 −2 | 2.1432 | 42.13 | 2 | 101.8 | 7.5 | 21.9 | 2.3 |
| 0 2 −4 | 2.1253 | 42.50 | 2 | 103.0 | 7.5 | 39.5 | 7.3 |
| 2 −3 1 | 2.1231 | 42.55 | 2 | 142.4 | 14.3 | 29.0 | 3.9 |
| 2 2 −3 | 2.0917 | 43.22 | 2 | 197.6 | 26.7 | 123.9 | 69.5 |
| −2 3 1 | 2.0876 | 43.31 | 2 | 105.8 | 7.6 | 29.6 | 4.0 |
| −1 3 2 | 2.0767 | 43.54 | 2 | 230.5 | 35.7 | 126.3 | 71.2 |
| 1 3 1 | 2.0767 | 43.55 | 2 | 112.3 | 8.5 | 34.2 | 5.2 |
| 0 3 −3 | 2.0710 | 43.67 | 2 | 104.0 | 7.2 | 27.0 | 3.2 |
| 1 2 −4 | 2.0577 | 43.97 | 2 | 99.9 | 6.6 | 27.4 | 3.3 |
| 0 3 2 | 2.0555 | 44.02 | 2 | 98.5 | 6.4 | 36.3 | 5.8 |
| 3 −1 2 | 2.0368 | 44.44 | 2 | 227.9 | 33.3 | 122.8 | 65.0 |
| 3 0 −3 | 2.0321 | 44.55 | 2 | 97.4 | 6.1 | 30.1 | 3.9 |
| 1 −3 3 | 2.0063 | 45.16 | 2 | 89.9 | 5.0 | 82.3 | 28.4 |
| −2 1 4 | 2.0059 | 45.17 | 2 | 157.0 | 15.2 | 53.9 | 12.2 |
| 2 −3 2 | 1.9943 | 45.44 | 2 | 147.9 | 13.3 | 30.3 | 3.8 |
| 2 2 2 | 1.9898 | 45.55 | 2 | 141.2 | 12.1 | 107.2 | 47.5 |
| −3 1 3 | 1.9759 | 45.89 | 2 | 27.5 | 0.5 | 78.5 | 25.1 |
| 2 3 −1 | 1.9170 | 47.39 | 2 | 100.2 | 5.6 | 24.2 | 2.3 |
| 3 2 −1 | 1.8986 | 47.87 | 2 | 102.8 | 5.7 | 12.9 | 0.6 |
| 1 0 −5 | 1.8969 | 47.92 | 2 | 107.2 | 6.2 | 18.0 | 1.2 |
| 2 3 0 | 1.8869 | 48.19 | 2 | 110.4 | 6.5 | 25.1 | 2.4 |
| 1 3 2 | 1.8861 | 48.21 | 2 | 111.8 | 6.7 | 40.0 | 6.0 |
| 3 2 0 | 1.8691 | 48.68 | 2 | 114.7 | 6.9 | 21.6 | 1.7 |
| 2 2 −4 | 1.8552 | 49.06 | 2 | 214.8 | 23.6 | 100.4 | 36.7 |
| −1 3 3 | 1.8401 | 49.49 | 2 | 70.6 | 2.5 | 45.7 | 7.5 |
| 1 −4 1 | 1.8361 | 49.61 | 2 | 115.2 | 6.6 | 42.8 | 6.5 |
| 1 −4 0 | 1.8342 | 49.67 | 2 | 110.7 | 6.1 | 43.7 | 6.8 |
| 0 3 −4 | 1.8281 | 49.84 | 2 | 113.9 | 6.4 | 50.0 | 8.9 |
| 0 3 3 | 1.8132 | 50.28 | 2 | 145.6 | 10.3 | 55.7 | 10.8 |
| 3 −1 3 | 1.8113 | 50.34 | 2 | 60.1 | 1.7 | 48.1 | 8.1 |
| 2 3 1 | 1.7907 | 50.96 | 2 | 117.0 | 6.4 | 19.2 | 1.3 |
| −4 1 1 | 1.7892 | 51.00 | 2 | 126.2 | 7.5 | 20.6 | 1.5 |
| 4 −1 0 | 1.7864 | 51.09 | 2 | 114.6 | 6.1 | 25.7 | 2.2 |
| 3 2 1 | 1.7752 | 51.43 | 2 | 156.3 | 11.2 | 58.2 | 11.4 |
| 1 0 5 | 1.7731 | 51.50 | 2 | 125.4 | 7.2 | 14.3 | 0.7 |
| 1 −4 2 | 1.7726 | 51.51 | 2 | 109.7 | 5.5 | 46.0 | 7.1 |
| 1 −3 4 | 1.7719 | 51.54 | 2 | 57.4 | 1.5 | 49.0 | 8.0 |
| 1 3 −4 | 1.7691 | 51.63 | 2 | 153.7 | 10.8 | 44.8 | 6.7 |
| 2 2 3 | 1.7565 | 52.02 | 2 | 108.5 | 5.3 | 70.4 | 16.4 |
| −3 1 4 | 1.7516 | 52.18 | 2 | 108.2 | 5.2 | 64.8 | 13.8 |
| 3 1 −4 | 1.7473 | 52.32 | 2 | 129.5 | 7.4 | 54.9 | 9.9 |
| −4 1 2 | 1.7313 | 52.84 | 2 | 117.7 | 6.0 | 15.2 | 0.7 |
| −2 1 5 | 1.7035 | 53.77 | 2 | 117.0 | 5.7 | 30.4 | 2.9 |
| 0 4 −3 | 1.6846 | 54.42 | 2 | 89.7 | 3.3 | 43.6 | 5.8 |
| 3 2 2 | 1.6426 | 55.93 | 2 | 170.6 | 11.1 | 58.5 | 10.0 |
| 2 2 −5 | 1.6335 | 56.27 | 2 | 28.7 | 0.3 | 90.8 | 24.0 |
| 2 −3 4 | 1.6278 | 56.49 | 2 | 117.0 | 5.1 | 45.1 | 5.9 |
| −1 3 4 | 1.6200 | 56.78 | 2 | 211.3 | 16.4 | 133.6 | 51.2 |
| 2 −1 5 | 1.6106 | 57.15 | 2 | 129.1 | 6.0 | 50.0 | 7.1 |
| 3 −1 4 | 1.5996 | 57.57 | 2 | 232.1 | 19.2 | 135.0 | 51.2 |
| −2 4 2 | 1.5921 | 57.87 | 2 | 137.3 | 6.6 | 46.1 | 5.9 |
| −3 3 3 | 1.5883 | 58.02 | 2 | 130.6 | 6.0 | 59.2 | 9.7 |
| 0 0 6 | 1.5799 | 58.36 | 2 | 144.3 | 7.2 | 65.6 | 11.8 |
| 1 −3 5 | 1.5601 | 59.17 | 2 | 225.5 | 17.0 | 104.7 | 29.5 |
| 2 2 4 | 1.5468 | 59.73 | 2 | 188.9 | 11.7 | 100.0 | 26.5 |
| −3 1 5 | 1.5468 | 59.74 | 2 | 172.2 | 9.7 | 101.8 | 27.5 |
| 2 4 −2 | 1.5433 | 59.89 | 2 | 67.3 | 1.5 | 45.1 | 5.4 |
| 4 2 −2 | 1.5206 | 60.87 | 2 | 141.0 | 6.3 | 40.2 | 4.2 |
| 1 2 −6 | 1.5163 | 61.06 | 2 | 95.3 | 2.8 | 46.6 | 5.6 |
| −4 1 4 | 1.5026 | 61.68 | 2 | 125.5 | 4.8 | 50.0 | 6.3 |
| 2 2 −6 | 1.4415 | 64.60 | 2 | 138.2 | 5.3 | 57.2 | 7.7 |
| 3 −4 3 | 1.4137 | 66.03 | 2 | 180.1 | 8.5 | 78.1 | 14.0 |
| 1 5 −1 | 1.4101 | 66.22 | 2 | 202.2 | 10.7 | 197.0 | 88.6 |
| 0 5 −3 | 1.4016 | 66.68 | 2 | 129.0 | 4.3 | 61.3 | 8.5 |
| 2 −1 6 | 1.3975 | 66.90 | 2 | 108.9 | 3.0 | 57.0 | 7.3 |
| 1 5 −2 | 1.3968 | 66.94 | 2 | 118.1 | 3.6 | 59.8 | 8.0 |
| 1 5 0 | 1.3928 | 67.16 | 2 | 121.9 | 3.8 | 57.3 | 7.3 |
| 4 −4 0 | 1.3764 | 68.06 | 2 | 277.4 | 19.0 | 213.3 | 100.0 |
| 5 1 −1 | 1.3757 | 68.10 | 2 | 138.3 | 4.7 | 169.2 | 62.9 |
| 2 −2 6 | 1.3691 | 68.47 | 2 | 69.9 | 1.2 | 59.2 | 7.7 |
| 5 1 −2 | 1.3637 | 68.79 | 2 | 160.3 | 6.2 | 97.6 | 20.7 |
| −4 4 1 | 1.3625 | 68.86 | 2 | 48.8 | 0.6 | 51.7 | 5.8 |
| 5 1 0 | 1.3592 | 69.04 | 2 | 120.6 | 3.5 | 60.3 | 7.9 |
| 3 4 0 | 1.3557 | 69.25 | 2 | 76.4 | 1.4 | 54.1 | 6.3 |

## Limits

Texture, absorption, anomalous scattering and diffuse scattering are left out. Each ordering is periodic, so lines that come only from its order would be weaker, broader or absent in a disordered sample. Neutrons are strongly absorbed by natural Hg, and that absorption is left out. No separate long-range electric term is added to the phonons, so the splitting of longitudinal from transverse optical modes is missing at Γ and rough near it.
